# Local structure and the atoms' vibrations: KRbTa3AuO9, polymorph F1

The nominal charges in KRbTa3AuO9 are K +1, Rb +1, Ta +5, Au +1 and O -2.

The phonons here are calculated in the learned interatomic potential that was used for the structure search.

Total scattering and X-ray absorption fine structure see distances between atoms, blurred by vibration. Neighbours tend to move together, so the blur is less than their separate motions would give. For two atoms joined by the unit vector d, the mean square relative displacement is σ² = d·U₁·d + d·U₂·d − 2⟨(d·u₁)(d·u₂)⟩, where U is an atom's own mean square displacement and the last term is summed over all the phonons with their phases.

Polymorph F1 is an ensemble of orderings. This covers ordering F1-1 (P-1, 60 atoms) and ordering F1-8 (P1, 60 atoms), which stand for 68% and 28% of its weight at 300 K, each for itself and for any uncalculated orderings that are assigned to it.

## Ordering F1-1

The phonons are the learned potential's, from a supercell of 2400 atoms and a mesh of 8×8×6 wave vectors. Distances are those of its static structure, with no thermal expansion.

### Near contacts

Each row is a set of contacts that symmetry makes equal, in the first shell of its two elements. Two elements are listed if their shortest distance is within 1.25 times the larger of their nearest-neighbour distances. A shell ends at the widest gap in their distances that begins within 1.35 times the shortest. σ² is in Å². The last column is the share of the two atoms' separate motion at 300 K that their moving together removes.

| Pair | Length (Å) | In the primitive cell | σ² at 20 K | σ² at 100 K | σ² at 200 K | σ² at 300 K | σ² at 450 K | σ² at 600 K | Correlation |
| --- | --- | --- | --- | --- | --- | --- | --- | --- | --- |
| K–O | 2.591 | 2 | 0.0045 | 0.0052 | 0.0072 | 0.0096 | 0.0135 | 0.0175 | 44% |
| K–O | 2.605 | 2 | 0.0046 | 0.0053 | 0.0075 | 0.0100 | 0.0141 | 0.0184 | 44% |
| K–O | 2.646 | 2 | 0.0058 | 0.0069 | 0.0100 | 0.0137 | 0.0197 | 0.0258 | 57% |
| K–O | 2.648 | 2 | 0.0045 | 0.0055 | 0.0082 | 0.0113 | 0.0162 | 0.0211 | 41% |
| K–O | 2.664 | 2 | 0.0059 | 0.0067 | 0.0093 | 0.0126 | 0.0180 | 0.0235 | 52% |
| K–O | 2.709 | 2 | 0.0059 | 0.0069 | 0.0097 | 0.0132 | 0.0188 | 0.0246 | 42% |
| K–O | 2.752 | 2 | 0.0062 | 0.0090 | 0.0146 | 0.0207 | 0.0302 | 0.0398 | 22% |
| K–O | 2.824 | 2 | 0.0069 | 0.0093 | 0.0148 | 0.0209 | 0.0304 | 0.0401 | 28% |
| K–O | 2.847 | 2 | 0.0074 | 0.0094 | 0.0146 | 0.0205 | 0.0298 | 0.0393 | 23% |
| K–O | 2.902 | 2 | 0.0070 | 0.0094 | 0.0147 | 0.0207 | 0.0302 | 0.0398 | 17% |
| K–O | 2.957 | 2 | 0.0082 | 0.0110 | 0.0177 | 0.0251 | 0.0367 | 0.0485 | 18% |
| K–O | 3.199 | 2 | 0.0126 | 0.0227 | 0.0407 | 0.0596 | 0.0885 | 0.1175 | −12% |
| K–O | 3.270 | 2 | 0.0091 | 0.0135 | 0.0226 | 0.0326 | 0.0479 | 0.0634 | 7% |
| K–O | 3.420 | 2 | 0.0087 | 0.0128 | 0.0212 | 0.0303 | 0.0446 | 0.0589 | −6% |
| K–O | 3.429 | 2 | 0.0092 | 0.0136 | 0.0227 | 0.0327 | 0.0481 | 0.0636 | −1% |
| Rb–O | 2.679 | 2 | 0.0042 | 0.0048 | 0.0066 | 0.0088 | 0.0124 | 0.0161 | 52% |
| Rb–O | 2.691 | 2 | 0.0040 | 0.0049 | 0.0071 | 0.0098 | 0.0139 | 0.0182 | 57% |
| Rb–O | 2.738 | 2 | 0.0042 | 0.0054 | 0.0081 | 0.0111 | 0.0159 | 0.0209 | 48% |
| Rb–O | 2.744 | 2 | 0.0040 | 0.0053 | 0.0079 | 0.0108 | 0.0155 | 0.0203 | 47% |
| Rb–O | 2.796 | 2 | 0.0044 | 0.0064 | 0.0100 | 0.0140 | 0.0203 | 0.0267 | 34% |
| Rb–O | 2.820 | 2 | 0.0047 | 0.0056 | 0.0080 | 0.0110 | 0.0157 | 0.0205 | 41% |
| Rb–O | 2.942 | 2 | 0.0067 | 0.0124 | 0.0218 | 0.0317 | 0.0468 | 0.0621 | 33% |
| Rb–O | 2.953 | 2 | 0.0074 | 0.0125 | 0.0214 | 0.0311 | 0.0458 | 0.0607 | 43% |
| Rb–O | 3.004 | 2 | 0.0077 | 0.0121 | 0.0205 | 0.0296 | 0.0435 | 0.0577 | 24% |
| Rb–O | 3.159 | 2 | 0.0067 | 0.0093 | 0.0150 | 0.0214 | 0.0312 | 0.0413 | 19% |
| Rb–O | 3.202 | 2 | 0.0071 | 0.0119 | 0.0203 | 0.0294 | 0.0433 | 0.0573 | 5% |
| Rb–O | 3.231 | 2 | 0.0080 | 0.0137 | 0.0236 | 0.0343 | 0.0506 | 0.0671 | 10% |
| Ta–O | 1.785 | 2 | 0.0014 | 0.0014 | 0.0014 | 0.0014 | 0.0016 | 0.0018 | 90% |
| Ta–O | 1.795 | 2 | 0.0014 | 0.0014 | 0.0014 | 0.0015 | 0.0016 | 0.0019 | 88% |
| Ta–O | 1.852 | 2 | 0.0016 | 0.0016 | 0.0016 | 0.0017 | 0.0020 | 0.0024 | 85% |
| Ta–O | 1.859 | 2 | 0.0016 | 0.0016 | 0.0017 | 0.0019 | 0.0023 | 0.0027 | 79% |
| Ta–O | 1.860 | 2 | 0.0016 | 0.0017 | 0.0018 | 0.0020 | 0.0025 | 0.0030 | 80% |
| Ta–O | 1.865 | 2 | 0.0016 | 0.0017 | 0.0018 | 0.0020 | 0.0024 | 0.0030 | 81% |
| Ta–O | 1.889 | 2 | 0.0017 | 0.0018 | 0.0020 | 0.0024 | 0.0030 | 0.0036 | 78% |
| Ta–O | 1.917 | 2 | 0.0018 | 0.0019 | 0.0021 | 0.0024 | 0.0031 | 0.0038 | 74% |
| Ta–O | 1.920 | 2 | 0.0020 | 0.0020 | 0.0022 | 0.0025 | 0.0032 | 0.0039 | 82% |
| Ta–O | 1.922 | 2 | 0.0019 | 0.0020 | 0.0023 | 0.0027 | 0.0034 | 0.0043 | 73% |
| Ta–O | 1.924 | 2 | 0.0019 | 0.0020 | 0.0022 | 0.0026 | 0.0032 | 0.0040 | 81% |
| Ta–O | 1.952 | 2 | 0.0019 | 0.0020 | 0.0023 | 0.0027 | 0.0035 | 0.0044 | 79% |
| Ta–O | 1.952 | 2 | 0.0021 | 0.0022 | 0.0025 | 0.0030 | 0.0038 | 0.0047 | 83% |
| Ta–O | 1.968 | 2 | 0.0021 | 0.0022 | 0.0025 | 0.0029 | 0.0037 | 0.0047 | 78% |
| Ta–O | 1.972 | 2 | 0.0021 | 0.0022 | 0.0025 | 0.0029 | 0.0037 | 0.0046 | 76% |
| Ta–O | 1.977 | 2 | 0.0020 | 0.0022 | 0.0026 | 0.0031 | 0.0041 | 0.0051 | 69% |
| Ta–O | 1.979 | 2 | 0.0021 | 0.0023 | 0.0027 | 0.0033 | 0.0044 | 0.0055 | 67% |
| Ta–O | 1.986 | 2 | 0.0019 | 0.0020 | 0.0024 | 0.0029 | 0.0038 | 0.0048 | 73% |
| Ta–O | 1.994 | 2 | 0.0019 | 0.0020 | 0.0024 | 0.0029 | 0.0038 | 0.0047 | 74% |
| Ta–O | 1.999 | 2 | 0.0024 | 0.0025 | 0.0028 | 0.0034 | 0.0044 | 0.0055 | 81% |
| Ta–O | 2.002 | 2 | 0.0023 | 0.0024 | 0.0028 | 0.0033 | 0.0044 | 0.0055 | 71% |
| Ta–O | 2.005 | 2 | 0.0023 | 0.0024 | 0.0027 | 0.0033 | 0.0043 | 0.0054 | 75% |
| Ta–O | 2.019 | 2 | 0.0020 | 0.0021 | 0.0025 | 0.0031 | 0.0040 | 0.0050 | 72% |
| Ta–O | 2.032 | 2 | 0.0026 | 0.0029 | 0.0037 | 0.0046 | 0.0063 | 0.0080 | 56% |
| Ta–O | 2.061 | 2 | 0.0025 | 0.0027 | 0.0032 | 0.0040 | 0.0053 | 0.0067 | 71% |
| Ta–O | 2.066 | 2 | 0.0026 | 0.0028 | 0.0034 | 0.0043 | 0.0057 | 0.0073 | 62% |
| Ta–O | 2.077 | 2 | 0.0026 | 0.0028 | 0.0034 | 0.0042 | 0.0056 | 0.0071 | 69% |
| Ta–O | 2.088 | 2 | 0.0029 | 0.0033 | 0.0042 | 0.0054 | 0.0075 | 0.0096 | 53% |
| Ta–O | 2.094 | 2 | 0.0027 | 0.0029 | 0.0035 | 0.0044 | 0.0060 | 0.0076 | 58% |
| Ta–O | 2.097 | 2 | 0.0027 | 0.0029 | 0.0034 | 0.0042 | 0.0056 | 0.0072 | 65% |
| Ta–O | 2.110 | 2 | 0.0028 | 0.0031 | 0.0037 | 0.0047 | 0.0064 | 0.0082 | 56% |
| Ta–O | 2.114 | 2 | 0.0028 | 0.0030 | 0.0037 | 0.0046 | 0.0063 | 0.0080 | 57% |
| Ta–O | 2.145 | 2 | 0.0027 | 0.0030 | 0.0038 | 0.0047 | 0.0065 | 0.0083 | 53% |
| Ta–O | 2.148 | 2 | 0.0028 | 0.0030 | 0.0036 | 0.0045 | 0.0061 | 0.0078 | 54% |
| Ta–O | 2.309 | 2 | 0.0032 | 0.0035 | 0.0046 | 0.0059 | 0.0082 | 0.0106 | 54% |
| Ta–O | 2.337 | 2 | 0.0038 | 0.0044 | 0.0060 | 0.0081 | 0.0114 | 0.0148 | 52% |
| Au–O | 2.001 | 2 | 0.0019 | 0.0019 | 0.0021 | 0.0024 | 0.0031 | 0.0038 | 77% |
| Au–O | 2.015 | 2 | 0.0019 | 0.0020 | 0.0022 | 0.0025 | 0.0031 | 0.0038 | 75% |
| Au–O | 2.059 | 2 | 0.0022 | 0.0022 | 0.0025 | 0.0030 | 0.0038 | 0.0048 | 72% |
| Au–O | 2.061 | 2 | 0.0022 | 0.0023 | 0.0025 | 0.0030 | 0.0038 | 0.0048 | 72% |

Where a shell is narrow, a measurement sees its thermal σ² and the static variance of its lengths added together. By kind, and split at any gap of over 0.2 Å, these are:

| Pair | Contacts in the primitive cell | Mean length (Å) | Static variance (Å²) | Thermal σ² at 20 K (Å²) | At 300 K | Range of lengths (Å) | Range of σ² at 300 K |
| --- | --- | --- | --- | --- | --- | --- | --- |
| K–O from 2.59 Å | 22 | 2.740 | 0.0142 | 0.0061 | 0.0162 | 2.591 to 2.957 | 0.0096 to 0.0251 |
| K–O from 3.20 Å | 8 | 3.329 | 0.0097 | 0.0099 | 0.0388 | 3.199 to 3.429 | 0.0303 to 0.0596 |
| Rb–O | 24 | 2.913 | 0.0368 | 0.0058 | 0.0202 | 2.679 to 3.231 | 0.0088 to 0.0343 |
| Ta–O | 72 | 2.002 | 0.0148 | 0.0022 | 0.0034 | 1.785 to 2.337 | 0.0014 to 0.0081 |
| Au–O | 8 | 2.034 | 0.0007 | 0.0020 | 0.0027 | 2.001 to 2.061 | 0.0024 to 0.0030 |

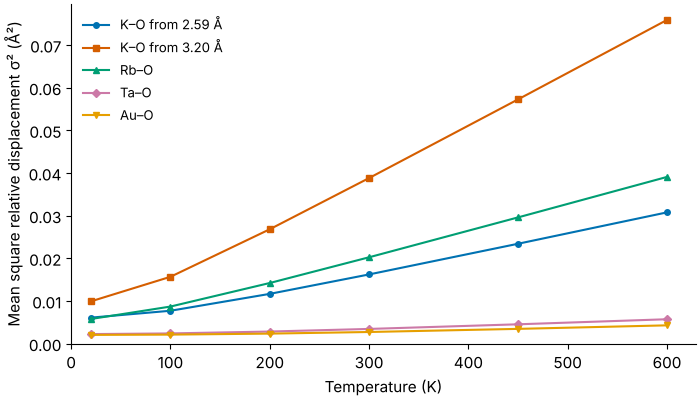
The mean σ² of each kind of near contact in ordering F1-1. A stiff bond has a small value that rises slowly.

### Pair distribution

Every pair within 13.5 Å adds a Gaussian of variance σ² at its distance. With ρᵢⱼ(r) the pairs of two elements per Å and per atom, each counted from both of its atoms, ρ the atoms per Å³ and w an element's weight, G(r) = Σ wᵢ·wⱼ·ρᵢⱼ(r)/(⟨w⟩²·r) − 4πr·ρ. Here ρ = 1/15.541. For X-rays w is taken as the atomic number, and for neutrons it is the natural element's scattering length in pymatgen's table. At 300 K, in 1/Å²:

| r (Å) | X-rays | neutrons |
| --- | --- | --- |
| 1.20 | −0.97 | −0.97 |
| 1.30 | −1.05 | −1.05 |
| 1.40 | −1.13 | −1.13 |
| 1.50 | −1.21 | −1.21 |
| 1.60 | −1.29 | −1.29 |
| 1.70 | −1.34 | −1.32 |
| 1.80 | −0.42 | 0.10 |
| 1.90 | 0.87 | 2.05 |
| 2.00 | 1.78 | 3.47 |
| 2.10 | 0.27 | 1.25 |
| 2.20 | −1.22 | −0.95 |
| 2.30 | −1.64 | −1.52 |
| 2.40 | −1.80 | −1.64 |
| 2.50 | −1.87 | −1.15 |
| 2.60 | −1.78 | −0.23 |
| 2.70 | −1.65 | 0.78 |
| 2.80 | −1.28 | 2.15 |
| 2.90 | −0.42 | 2.03 |
| 3.00 | −0.38 | 0.50 |
| 3.10 | −1.33 | −0.99 |
| 3.20 | 0.84 | −1.06 |
| 3.30 | 3.73 | −0.43 |
| 3.40 | 0.66 | −0.77 |
| 3.50 | 1.37 | −0.24 |
| 3.60 | 3.43 | 0.57 |
| 3.70 | 2.42 | 0.47 |
| 3.80 | 4.13 | 0.71 |
| 3.90 | 2.36 | 0.54 |
| 4.00 | −1.38 | −0.44 |
| 4.10 | −1.41 | −0.97 |
| 4.20 | −0.60 | −0.70 |
| 4.30 | 0.36 | −0.02 |
| 4.40 | 0.77 | 0.42 |
| 4.50 | 0.53 | 0.28 |
| 4.60 | 0.34 | 0.37 |
| 4.70 | 0.10 | 0.59 |
| 4.80 | −0.22 | 0.58 |
| 4.90 | −0.97 | 0.34 |
| 5.00 | −1.97 | −0.09 |
| 5.10 | −2.05 | −0.39 |
| 5.20 | −1.52 | −0.49 |
| 5.30 | −1.64 | −0.63 |
| 5.40 | −2.23 | −0.77 |
| 5.50 | −2.38 | −0.97 |
| 5.60 | −1.71 | −1.14 |
| 5.70 | −1.18 | −0.94 |
| 5.80 | −1.05 | −0.49 |
| 5.90 | −0.80 | −0.04 |
| 6.00 | −0.68 | −0.04 |
| 6.10 | −0.21 | −0.14 |
| 6.20 | 0.38 | −0.04 |
| 6.30 | 1.50 | 0.54 |
| 6.40 | 3.09 | 1.41 |
| 6.50 | 3.08 | 1.75 |
| 6.60 | 1.96 | 1.24 |
| 6.70 | 0.96 | 0.28 |
| 6.80 | 0.19 | −0.48 |
| 6.90 | −0.17 | −0.76 |
| 7.00 | −0.63 | −0.88 |
| 7.10 | −0.91 | −0.89 |
| 7.20 | −0.29 | −0.69 |
| 7.30 | 0.37 | −0.25 |
| 7.40 | 1.55 | 0.63 |
| 7.50 | 2.32 | 1.42 |
| 7.60 | 1.79 | 1.49 |
| 7.70 | 1.53 | 1.03 |
| 7.80 | 0.95 | 0.27 |
| 7.90 | −0.47 | −0.47 |
| 8.00 | −1.04 | −0.61 |

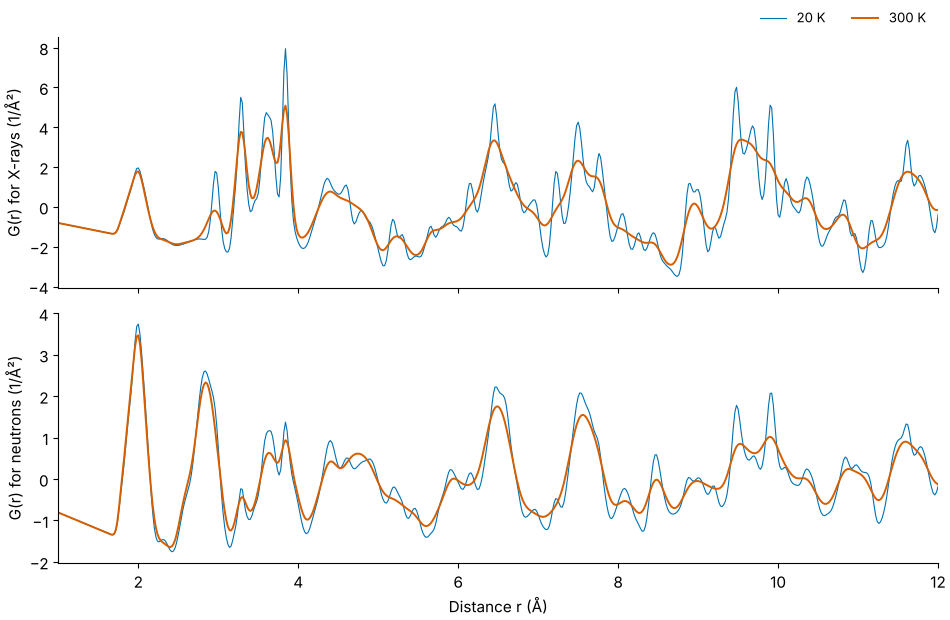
The reduced pair distribution function of ordering F1-1 at 20 and 300 K, weighted for X-rays and for neutrons. The peaks' widths come from harmonic vibration alone, with no instrument's blur.

### Kinetic energies and isotopes

An atom's kinetic energy K is half of its share of every mode's energy, and its mean force constant is its mass times its mean square angular frequency. K exceeds the classical 3kT/2 by an amount that, when hot, goes as the force constant over the mass, so among one element's sites the stiffest draws the heavy isotopes most. Modes too soft to count elsewhere are given their classical energy here. For a nominal isotope one unit heavier than the element's mean mass m, whether or not it has one, ln β = (K/kT − 3/2)/(m + 1), to first order in the mass. For the first site below at 300 K that is (54.240/25.852 − 1.5)/(16.00 + 1) = 35.18×10⁻³. Between two phases at equilibrium the difference of their 1000 ln β is the vibrational part of the fractionation, per thousand. In the heaviest elements the nucleus's size matters more.

| Element | Atoms | Nearest neighbour (Å) | K at 20 K (meV) | K at 300 K | K at 600 K | Force constant (N/m) | 1000 ln β at 300 K | At 600 K |
| --- | --- | --- | --- | --- | --- | --- | --- | --- |
| O | 2 | 2.032 | 42.751 | 54.240 | 85.889 | 217 | 35.18 | 9.48 |
| O | 2 | 1.795 | 38.442 | 54.600 | 86.607 | 243 | 36.00 | 10.30 |
| O | 2 | 1.860 | 40.154 | 55.138 | 86.880 | 250 | 37.23 | 10.61 |
| O | 2 | 1.889 | 39.912 | 54.919 | 86.729 | 246 | 36.73 | 10.44 |
| O | 2 | 2.059 | 42.696 | 54.521 | 86.082 | 223 | 35.82 | 9.70 |
| O | 2 | 1.924 | 44.335 | 56.231 | 87.156 | 253 | 39.72 | 10.92 |
| O | 2 | 1.952 | 45.658 | 56.847 | 87.481 | 261 | 41.12 | 11.29 |
| O | 2 | 2.061 | 43.410 | 54.898 | 86.289 | 228 | 36.68 | 9.94 |
| O | 2 | 1.859 | 42.313 | 56.097 | 87.379 | 263 | 39.41 | 11.18 |
| O | 2 | 1.865 | 40.532 | 55.343 | 86.987 | 253 | 37.69 | 10.73 |
| O | 2 | 1.785 | 38.824 | 55.115 | 86.959 | 253 | 37.18 | 10.70 |
| O | 2 | 2.097 | 44.187 | 54.931 | 86.255 | 227 | 36.76 | 9.90 |
| O | 2 | 2.015 | 46.126 | 56.514 | 87.208 | 253 | 40.36 | 10.98 |
| O | 2 | 1.852 | 44.193 | 56.888 | 87.752 | 272 | 41.21 | 11.60 |
| O | 2 | 1.922 | 38.845 | 53.549 | 85.802 | 219 | 33.61 | 9.38 |
| O | 2 | 1.917 | 38.776 | 53.489 | 85.769 | 218 | 33.48 | 9.34 |
| O | 2 | 1.920 | 43.621 | 55.827 | 86.925 | 247 | 38.80 | 10.66 |
| O | 2 | 1.972 | 42.377 | 54.710 | 86.235 | 228 | 36.25 | 9.87 |
| K | 2 | 2.648 | 12.062 | 40.184 | 78.267 | 44 | 1.36 | 0.34 |
| K | 2 | 2.591 | 13.486 | 40.481 | 78.418 | 54 | 1.64 | 0.42 |
| Rb | 2 | 2.679 | 7.820 | 39.443 | 77.892 | 46 | 0.30 | 0.08 |
| Rb | 2 | 2.691 | 8.662 | 39.532 | 77.936 | 52 | 0.34 | 0.09 |
| Ta | 2 | 1.795 | 17.038 | 42.573 | 79.591 | 601 | 0.81 | 0.22 |
| Ta | 2 | 1.859 | 17.612 | 42.506 | 79.528 | 579 | 0.79 | 0.21 |
| Ta | 2 | 1.785 | 16.944 | 42.648 | 79.642 | 618 | 0.82 | 0.22 |
| Ta | 2 | 1.889 | 16.757 | 42.154 | 79.323 | 516 | 0.72 | 0.19 |
| Ta | 2 | 1.860 | 17.494 | 42.357 | 79.437 | 551 | 0.76 | 0.20 |
| Ta | 2 | 1.852 | 16.866 | 42.171 | 79.340 | 522 | 0.72 | 0.19 |
| Au | 2 | 2.059 | 9.703 | 39.901 | 78.134 | 183 | 0.22 | 0.06 |
| Au | 2 | 2.001 | 9.883 | 40.076 | 78.232 | 215 | 0.25 | 0.07 |

## Ordering F1-8

The phonons are the learned potential's, from a supercell of 2400 atoms and a mesh of 8×8×6 wave vectors. Distances are those of its static structure, with no thermal expansion.

### Near contacts

Each row is a set of contacts that symmetry makes equal, in the first shell of its two elements. Two elements are listed if their shortest distance is within 1.25 times the larger of their nearest-neighbour distances. A shell ends at the widest gap in their distances that begins within 1.35 times the shortest. σ² is in Å². The last column is the share of the two atoms' separate motion at 300 K that their moving together removes.

| Pair | Length (Å) | In the primitive cell | σ² at 20 K | σ² at 100 K | σ² at 200 K | σ² at 300 K | σ² at 450 K | σ² at 600 K | Correlation |
| --- | --- | --- | --- | --- | --- | --- | --- | --- | --- |
| K–O | 2.597 | 1 | 0.0046 | 0.0053 | 0.0073 | 0.0097 | 0.0137 | 0.0178 | 44% |
| K–O | 2.597 | 1 | 0.0046 | 0.0053 | 0.0073 | 0.0097 | 0.0137 | 0.0179 | 44% |
| K–O | 2.598 | 1 | 0.0045 | 0.0053 | 0.0074 | 0.0099 | 0.0140 | 0.0182 | 46% |
| K–O | 2.601 | 1 | 0.0045 | 0.0053 | 0.0074 | 0.0099 | 0.0140 | 0.0182 | 45% |
| K–O | 2.643 | 1 | 0.0058 | 0.0069 | 0.0099 | 0.0136 | 0.0194 | 0.0255 | 57% |
| K–O | 2.648 | 1 | 0.0059 | 0.0070 | 0.0102 | 0.0140 | 0.0201 | 0.0264 | 57% |
| K–O | 2.650 | 1 | 0.0052 | 0.0065 | 0.0097 | 0.0134 | 0.0193 | 0.0253 | 46% |
| K–O | 2.665 | 1 | 0.0059 | 0.0067 | 0.0093 | 0.0126 | 0.0180 | 0.0235 | 52% |
| K–O | 2.674 | 1 | 0.0055 | 0.0067 | 0.0100 | 0.0137 | 0.0196 | 0.0257 | 40% |
| K–O | 2.680 | 1 | 0.0047 | 0.0060 | 0.0091 | 0.0126 | 0.0180 | 0.0236 | 38% |
| K–O | 2.681 | 1 | 0.0061 | 0.0069 | 0.0098 | 0.0133 | 0.0190 | 0.0249 | 50% |
| K–O | 2.719 | 1 | 0.0061 | 0.0086 | 0.0138 | 0.0195 | 0.0284 | 0.0374 | 26% |
| K–O | 2.757 | 1 | 0.0063 | 0.0089 | 0.0143 | 0.0202 | 0.0293 | 0.0387 | 24% |
| K–O | 2.760 | 1 | 0.0064 | 0.0075 | 0.0109 | 0.0150 | 0.0215 | 0.0282 | 38% |
| K–O | 2.788 | 1 | 0.0061 | 0.0074 | 0.0108 | 0.0148 | 0.0213 | 0.0279 | 31% |
| K–O | 2.820 | 1 | 0.0068 | 0.0093 | 0.0147 | 0.0208 | 0.0303 | 0.0399 | 29% |
| K–O | 2.858 | 1 | 0.0075 | 0.0096 | 0.0150 | 0.0211 | 0.0306 | 0.0404 | 22% |
| K–O | 2.873 | 1 | 0.0076 | 0.0099 | 0.0154 | 0.0218 | 0.0317 | 0.0418 | 20% |
| K–O | 2.894 | 1 | 0.0070 | 0.0092 | 0.0143 | 0.0202 | 0.0293 | 0.0387 | 19% |
| K–O | 2.984 | 1 | 0.0084 | 0.0115 | 0.0185 | 0.0264 | 0.0386 | 0.0511 | 16% |
| K–O | 3.086 | 1 | 0.0083 | 0.0112 | 0.0179 | 0.0254 | 0.0372 | 0.0491 | 15% |
| K–O | 3.179 | 1 | 0.0102 | 0.0161 | 0.0277 | 0.0402 | 0.0593 | 0.0786 | 5% |
| K–O | 3.296 | 1 | 0.0093 | 0.0140 | 0.0237 | 0.0341 | 0.0502 | 0.0665 | 7% |
| K–O | 3.299 | 1 | 0.0130 | 0.0241 | 0.0433 | 0.0635 | 0.0943 | 0.1253 | −15% |
| Rb–O | 2.674 | 1 | 0.0033 | 0.0041 | 0.0060 | 0.0082 | 0.0116 | 0.0151 | 54% |
| Rb–O | 2.676 | 1 | 0.0042 | 0.0048 | 0.0065 | 0.0087 | 0.0123 | 0.0160 | 53% |
| Rb–O | 2.682 | 1 | 0.0042 | 0.0048 | 0.0066 | 0.0088 | 0.0124 | 0.0162 | 53% |
| Rb–O | 2.688 | 1 | 0.0039 | 0.0048 | 0.0070 | 0.0096 | 0.0137 | 0.0179 | 56% |
| Rb–O | 2.719 | 1 | 0.0040 | 0.0050 | 0.0073 | 0.0100 | 0.0143 | 0.0187 | 50% |
| Rb–O | 2.730 | 1 | 0.0040 | 0.0051 | 0.0075 | 0.0103 | 0.0147 | 0.0193 | 50% |
| Rb–O | 2.739 | 1 | 0.0042 | 0.0054 | 0.0080 | 0.0110 | 0.0158 | 0.0207 | 48% |
| Rb–O | 2.775 | 1 | 0.0042 | 0.0061 | 0.0096 | 0.0134 | 0.0193 | 0.0254 | 34% |
| Rb–O | 2.794 | 1 | 0.0045 | 0.0065 | 0.0102 | 0.0142 | 0.0206 | 0.0271 | 35% |
| Rb–O | 2.805 | 1 | 0.0050 | 0.0059 | 0.0085 | 0.0116 | 0.0167 | 0.0219 | 44% |
| Rb–O | 2.809 | 1 | 0.0046 | 0.0055 | 0.0078 | 0.0107 | 0.0152 | 0.0200 | 42% |
| Rb–O | 2.860 | 1 | 0.0050 | 0.0068 | 0.0106 | 0.0148 | 0.0214 | 0.0282 | 40% |
| Rb–O | 2.939 | 1 | 0.0052 | 0.0070 | 0.0108 | 0.0151 | 0.0219 | 0.0288 | 27% |
| Rb–O | 2.939 | 1 | 0.0074 | 0.0124 | 0.0215 | 0.0311 | 0.0459 | 0.0608 | 48% |
| Rb–O | 2.949 | 1 | 0.0070 | 0.0132 | 0.0233 | 0.0340 | 0.0502 | 0.0666 | 34% |
| Rb–O | 2.987 | 1 | 0.0080 | 0.0147 | 0.0259 | 0.0377 | 0.0558 | 0.0740 | 37% |
| Rb–O | 2.998 | 1 | 0.0064 | 0.0085 | 0.0133 | 0.0189 | 0.0275 | 0.0363 | 25% |
| Rb–O | 3.003 | 1 | 0.0080 | 0.0166 | 0.0300 | 0.0440 | 0.0652 | 0.0866 | 23% |
| Rb–O | 3.037 | 1 | 0.0084 | 0.0150 | 0.0261 | 0.0380 | 0.0562 | 0.0746 | 19% |
| Rb–O | 3.042 | 1 | 0.0087 | 0.0150 | 0.0263 | 0.0382 | 0.0565 | 0.0750 | 17% |
| Rb–O | 3.138 | 1 | 0.0066 | 0.0091 | 0.0146 | 0.0207 | 0.0302 | 0.0399 | 22% |
| Rb–O | 3.199 | 1 | 0.0070 | 0.0116 | 0.0197 | 0.0284 | 0.0419 | 0.0554 | 6% |
| Rb–O | 3.217 | 1 | 0.0079 | 0.0132 | 0.0227 | 0.0329 | 0.0485 | 0.0643 | 12% |
| Rb–O | 3.240 | 1 | 0.0072 | 0.0125 | 0.0216 | 0.0313 | 0.0461 | 0.0611 | 4% |
| Rb–O | 3.285 | 1 | 0.0093 | 0.0159 | 0.0279 | 0.0407 | 0.0602 | 0.0799 | 0% |
| Rb–O | 3.286 | 1 | 0.0070 | 0.0107 | 0.0178 | 0.0256 | 0.0376 | 0.0498 | 13% |
| Rb–O | 3.365 | 1 | 0.0128 | 0.0310 | 0.0580 | 0.0858 | 0.1279 | 0.1701 | −28% |
| Rb–O | 3.372 | 1 | 0.0114 | 0.0258 | 0.0476 | 0.0703 | 0.1046 | 0.1391 | −21% |
| Rb–O | 3.450 | 1 | 0.0085 | 0.0153 | 0.0270 | 0.0394 | 0.0582 | 0.0773 | 6% |
| Rb–O | 3.453 | 1 | 0.0075 | 0.0117 | 0.0198 | 0.0286 | 0.0420 | 0.0557 | 1% |
| Ta–O | 1.785 | 1 | 0.0014 | 0.0014 | 0.0014 | 0.0014 | 0.0016 | 0.0018 | 89% |
| Ta–O | 1.789 | 1 | 0.0014 | 0.0014 | 0.0014 | 0.0015 | 0.0016 | 0.0019 | 89% |
| Ta–O | 1.789 | 1 | 0.0014 | 0.0014 | 0.0014 | 0.0014 | 0.0016 | 0.0018 | 88% |
| Ta–O | 1.796 | 1 | 0.0014 | 0.0014 | 0.0014 | 0.0015 | 0.0017 | 0.0019 | 88% |
| Ta–O | 1.852 | 1 | 0.0016 | 0.0016 | 0.0016 | 0.0017 | 0.0020 | 0.0024 | 86% |
| Ta–O | 1.853 | 1 | 0.0016 | 0.0016 | 0.0016 | 0.0017 | 0.0020 | 0.0024 | 86% |
| Ta–O | 1.855 | 1 | 0.0016 | 0.0016 | 0.0017 | 0.0019 | 0.0022 | 0.0027 | 80% |
| Ta–O | 1.859 | 1 | 0.0016 | 0.0017 | 0.0018 | 0.0020 | 0.0024 | 0.0030 | 81% |
| Ta–O | 1.860 | 1 | 0.0016 | 0.0016 | 0.0017 | 0.0019 | 0.0023 | 0.0027 | 79% |
| Ta–O | 1.862 | 1 | 0.0016 | 0.0017 | 0.0018 | 0.0020 | 0.0025 | 0.0030 | 81% |
| Ta–O | 1.869 | 1 | 0.0016 | 0.0017 | 0.0018 | 0.0020 | 0.0025 | 0.0030 | 81% |
| Ta–O | 1.871 | 1 | 0.0016 | 0.0017 | 0.0018 | 0.0021 | 0.0025 | 0.0030 | 81% |
| Ta–O | 1.883 | 1 | 0.0017 | 0.0018 | 0.0020 | 0.0022 | 0.0028 | 0.0034 | 80% |
| Ta–O | 1.891 | 1 | 0.0017 | 0.0018 | 0.0021 | 0.0024 | 0.0030 | 0.0037 | 79% |
| Ta–O | 1.915 | 1 | 0.0019 | 0.0020 | 0.0022 | 0.0025 | 0.0031 | 0.0038 | 81% |
| Ta–O | 1.915 | 1 | 0.0018 | 0.0019 | 0.0021 | 0.0024 | 0.0030 | 0.0037 | 74% |
| Ta–O | 1.917 | 1 | 0.0018 | 0.0019 | 0.0021 | 0.0024 | 0.0031 | 0.0038 | 74% |
| Ta–O | 1.920 | 1 | 0.0019 | 0.0020 | 0.0022 | 0.0025 | 0.0032 | 0.0039 | 81% |
| Ta–O | 1.920 | 1 | 0.0020 | 0.0020 | 0.0022 | 0.0026 | 0.0032 | 0.0039 | 83% |
| Ta–O | 1.921 | 1 | 0.0019 | 0.0020 | 0.0023 | 0.0027 | 0.0034 | 0.0043 | 74% |
| Ta–O | 1.921 | 1 | 0.0020 | 0.0020 | 0.0022 | 0.0025 | 0.0032 | 0.0039 | 83% |
| Ta–O | 1.924 | 1 | 0.0019 | 0.0020 | 0.0023 | 0.0027 | 0.0035 | 0.0044 | 73% |
| Ta–O | 1.946 | 1 | 0.0018 | 0.0019 | 0.0022 | 0.0026 | 0.0034 | 0.0042 | 81% |
| Ta–O | 1.951 | 1 | 0.0021 | 0.0022 | 0.0025 | 0.0029 | 0.0037 | 0.0047 | 82% |
| Ta–O | 1.953 | 1 | 0.0019 | 0.0020 | 0.0023 | 0.0028 | 0.0036 | 0.0044 | 79% |
| Ta–O | 1.956 | 1 | 0.0021 | 0.0022 | 0.0025 | 0.0030 | 0.0039 | 0.0048 | 82% |
| Ta–O | 1.963 | 1 | 0.0021 | 0.0022 | 0.0024 | 0.0028 | 0.0036 | 0.0044 | 76% |
| Ta–O | 1.969 | 1 | 0.0021 | 0.0022 | 0.0024 | 0.0029 | 0.0036 | 0.0045 | 76% |
| Ta–O | 1.972 | 1 | 0.0021 | 0.0022 | 0.0025 | 0.0029 | 0.0038 | 0.0047 | 77% |
| Ta–O | 1.973 | 1 | 0.0020 | 0.0021 | 0.0025 | 0.0030 | 0.0040 | 0.0050 | 70% |
| Ta–O | 1.975 | 1 | 0.0020 | 0.0021 | 0.0025 | 0.0030 | 0.0040 | 0.0050 | 70% |
| Ta–O | 1.976 | 1 | 0.0021 | 0.0022 | 0.0027 | 0.0032 | 0.0043 | 0.0054 | 69% |
| Ta–O | 1.978 | 1 | 0.0021 | 0.0023 | 0.0027 | 0.0033 | 0.0044 | 0.0056 | 69% |
| Ta–O | 1.979 | 1 | 0.0022 | 0.0023 | 0.0026 | 0.0031 | 0.0040 | 0.0050 | 77% |
| Ta–O | 1.982 | 1 | 0.0019 | 0.0020 | 0.0024 | 0.0029 | 0.0037 | 0.0047 | 74% |
| Ta–O | 1.984 | 1 | 0.0019 | 0.0020 | 0.0024 | 0.0029 | 0.0037 | 0.0047 | 73% |
| Ta–O | 1.988 | 1 | 0.0019 | 0.0020 | 0.0024 | 0.0028 | 0.0037 | 0.0046 | 74% |
| Ta–O | 1.996 | 1 | 0.0019 | 0.0021 | 0.0024 | 0.0029 | 0.0038 | 0.0048 | 74% |
| Ta–O | 1.998 | 1 | 0.0022 | 0.0024 | 0.0027 | 0.0032 | 0.0042 | 0.0053 | 72% |
| Ta–O | 2.001 | 1 | 0.0024 | 0.0025 | 0.0028 | 0.0034 | 0.0044 | 0.0056 | 80% |
| Ta–O | 2.003 | 1 | 0.0024 | 0.0025 | 0.0028 | 0.0034 | 0.0045 | 0.0056 | 80% |
| Ta–O | 2.006 | 1 | 0.0023 | 0.0024 | 0.0028 | 0.0034 | 0.0044 | 0.0055 | 71% |
| Ta–O | 2.006 | 1 | 0.0023 | 0.0024 | 0.0027 | 0.0033 | 0.0042 | 0.0053 | 77% |
| Ta–O | 2.006 | 1 | 0.0023 | 0.0024 | 0.0028 | 0.0033 | 0.0043 | 0.0055 | 75% |
| Ta–O | 2.022 | 1 | 0.0020 | 0.0021 | 0.0025 | 0.0031 | 0.0040 | 0.0051 | 72% |
| Ta–O | 2.029 | 1 | 0.0026 | 0.0029 | 0.0035 | 0.0044 | 0.0060 | 0.0077 | 58% |
| Ta–O | 2.032 | 1 | 0.0026 | 0.0030 | 0.0037 | 0.0047 | 0.0064 | 0.0082 | 56% |
| Ta–O | 2.037 | 1 | 0.0020 | 0.0022 | 0.0027 | 0.0033 | 0.0043 | 0.0054 | 71% |
| Ta–O | 2.058 | 1 | 0.0025 | 0.0027 | 0.0033 | 0.0041 | 0.0054 | 0.0069 | 63% |
| Ta–O | 2.061 | 1 | 0.0025 | 0.0027 | 0.0032 | 0.0040 | 0.0053 | 0.0068 | 71% |
| Ta–O | 2.066 | 1 | 0.0026 | 0.0028 | 0.0034 | 0.0042 | 0.0056 | 0.0072 | 62% |
| Ta–O | 2.068 | 1 | 0.0025 | 0.0027 | 0.0033 | 0.0041 | 0.0055 | 0.0070 | 71% |
| Ta–O | 2.076 | 1 | 0.0028 | 0.0031 | 0.0039 | 0.0050 | 0.0068 | 0.0088 | 57% |
| Ta–O | 2.079 | 1 | 0.0026 | 0.0028 | 0.0033 | 0.0041 | 0.0055 | 0.0070 | 70% |
| Ta–O | 2.080 | 1 | 0.0026 | 0.0028 | 0.0033 | 0.0041 | 0.0055 | 0.0070 | 70% |
| Ta–O | 2.087 | 1 | 0.0029 | 0.0033 | 0.0043 | 0.0055 | 0.0076 | 0.0098 | 54% |
| Ta–O | 2.095 | 1 | 0.0027 | 0.0029 | 0.0036 | 0.0045 | 0.0061 | 0.0077 | 59% |
| Ta–O | 2.097 | 1 | 0.0027 | 0.0028 | 0.0034 | 0.0042 | 0.0056 | 0.0072 | 66% |
| Ta–O | 2.098 | 1 | 0.0027 | 0.0030 | 0.0036 | 0.0046 | 0.0062 | 0.0079 | 58% |
| Ta–O | 2.106 | 1 | 0.0028 | 0.0030 | 0.0037 | 0.0046 | 0.0063 | 0.0080 | 57% |
| Ta–O | 2.107 | 1 | 0.0027 | 0.0029 | 0.0035 | 0.0044 | 0.0059 | 0.0075 | 65% |
| Ta–O | 2.112 | 1 | 0.0028 | 0.0031 | 0.0038 | 0.0048 | 0.0065 | 0.0083 | 55% |
| Ta–O | 2.113 | 1 | 0.0027 | 0.0030 | 0.0037 | 0.0046 | 0.0062 | 0.0079 | 58% |
| Ta–O | 2.116 | 1 | 0.0028 | 0.0031 | 0.0037 | 0.0047 | 0.0064 | 0.0082 | 57% |
| Ta–O | 2.138 | 1 | 0.0027 | 0.0029 | 0.0036 | 0.0046 | 0.0062 | 0.0079 | 55% |
| Ta–O | 2.141 | 1 | 0.0028 | 0.0030 | 0.0038 | 0.0048 | 0.0065 | 0.0083 | 53% |
| Ta–O | 2.150 | 1 | 0.0028 | 0.0030 | 0.0036 | 0.0045 | 0.0061 | 0.0078 | 55% |
| Ta–O | 2.157 | 1 | 0.0028 | 0.0031 | 0.0037 | 0.0047 | 0.0064 | 0.0081 | 54% |
| Ta–O | 2.297 | 1 | 0.0031 | 0.0034 | 0.0044 | 0.0056 | 0.0078 | 0.0100 | 56% |
| Ta–O | 2.320 | 1 | 0.0037 | 0.0043 | 0.0058 | 0.0076 | 0.0108 | 0.0140 | 53% |
| Ta–O | 2.323 | 1 | 0.0033 | 0.0037 | 0.0048 | 0.0063 | 0.0087 | 0.0113 | 53% |
| Ta–O | 2.348 | 1 | 0.0039 | 0.0046 | 0.0064 | 0.0086 | 0.0122 | 0.0159 | 50% |
| Au–O | 2.001 | 1 | 0.0019 | 0.0019 | 0.0021 | 0.0024 | 0.0031 | 0.0038 | 78% |
| Au–O | 2.002 | 1 | 0.0019 | 0.0019 | 0.0021 | 0.0025 | 0.0031 | 0.0038 | 78% |
| Au–O | 2.013 | 1 | 0.0019 | 0.0020 | 0.0021 | 0.0024 | 0.0031 | 0.0038 | 76% |
| Au–O | 2.015 | 1 | 0.0019 | 0.0020 | 0.0022 | 0.0025 | 0.0031 | 0.0038 | 76% |
| Au–O | 2.059 | 1 | 0.0022 | 0.0023 | 0.0025 | 0.0030 | 0.0038 | 0.0048 | 73% |
| Au–O | 2.060 | 1 | 0.0022 | 0.0022 | 0.0025 | 0.0030 | 0.0038 | 0.0048 | 72% |
| Au–O | 2.063 | 1 | 0.0022 | 0.0023 | 0.0026 | 0.0030 | 0.0039 | 0.0049 | 72% |
| Au–O | 2.064 | 1 | 0.0022 | 0.0023 | 0.0026 | 0.0030 | 0.0039 | 0.0049 | 73% |

Where a shell is narrow, a measurement sees its thermal σ² and the static variance of its lengths added together. By kind, and split at any gap of over 0.2 Å, these are:

| Pair | Contacts in the primitive cell | Mean length (Å) | Static variance (Å²) | Thermal σ² at 20 K (Å²) | At 300 K | Range of lengths (Å) | Range of σ² at 300 K |
| --- | --- | --- | --- | --- | --- | --- | --- |
| K–O | 24 | 2.806 | 0.0449 | 0.0067 | 0.0198 | 2.597 to 3.299 | 0.0097 to 0.0635 |
| Rb–O | 30 | 2.995 | 0.0612 | 0.0065 | 0.0264 | 2.674 to 3.453 | 0.0082 to 0.0858 |
| Ta–O | 72 | 2.002 | 0.0148 | 0.0022 | 0.0034 | 1.785 to 2.348 | 0.0014 to 0.0086 |
| Au–O | 8 | 2.035 | 0.0007 | 0.0020 | 0.0027 | 2.001 to 2.064 | 0.0024 to 0.0030 |

### Pair distribution

Every pair within 13.5 Å adds a Gaussian of variance σ² at its distance. With ρᵢⱼ(r) the pairs of two elements per Å and per atom, each counted from both of its atoms, ρ the atoms per Å³ and w an element's weight, G(r) = Σ wᵢ·wⱼ·ρᵢⱼ(r)/(⟨w⟩²·r) − 4πr·ρ. Here ρ = 1/15.579. For X-rays w is taken as the atomic number, and for neutrons it is the natural element's scattering length in pymatgen's table. At 300 K, in 1/Å²:

| r (Å) | X-rays | neutrons |
| --- | --- | --- |
| 1.20 | −0.97 | −0.97 |
| 1.30 | −1.05 | −1.05 |
| 1.40 | −1.13 | −1.13 |
| 1.50 | −1.21 | −1.21 |
| 1.60 | −1.29 | −1.29 |
| 1.70 | −1.33 | −1.31 |
| 1.80 | −0.41 | 0.10 |
| 1.90 | 0.90 | 2.10 |
| 2.00 | 1.73 | 3.40 |
| 2.10 | 0.29 | 1.28 |
| 2.20 | −1.21 | −0.93 |
| 2.30 | −1.63 | −1.52 |
| 2.40 | −1.80 | −1.64 |
| 2.50 | −1.87 | −1.14 |
| 2.60 | −1.77 | −0.20 |
| 2.70 | −1.66 | 0.75 |
| 2.80 | −1.30 | 2.09 |
| 2.90 | −0.43 | 2.05 |
| 3.00 | −0.35 | 0.58 |
| 3.10 | −1.31 | −0.95 |
| 3.20 | 0.83 | −1.03 |
| 3.30 | 3.84 | −0.39 |
| 3.40 | 0.81 | −0.75 |
| 3.50 | 1.37 | −0.31 |
| 3.60 | 3.13 | 0.41 |
| 3.70 | 2.50 | 0.47 |
| 3.80 | 4.15 | 0.74 |
| 3.90 | 2.41 | 0.60 |
| 4.00 | −1.43 | −0.43 |
| 4.10 | −1.50 | −1.06 |
| 4.20 | −0.76 | −0.78 |
| 4.30 | 0.19 | −0.08 |
| 4.40 | 0.81 | 0.45 |
| 4.50 | 0.77 | 0.38 |
| 4.60 | 0.46 | 0.40 |
| 4.70 | 0.03 | 0.55 |
| 4.80 | −0.27 | 0.58 |
| 4.90 | −0.97 | 0.42 |
| 5.00 | −1.89 | −0.01 |
| 5.10 | −1.97 | −0.40 |
| 5.20 | −1.50 | −0.53 |
| 5.30 | −1.65 | −0.64 |
| 5.40 | −2.23 | −0.76 |
| 5.50 | −2.32 | −0.91 |
| 5.60 | −1.80 | −1.11 |
| 5.70 | −1.22 | −0.93 |
| 5.80 | −1.03 | −0.49 |
| 5.90 | −0.89 | −0.13 |
| 6.00 | −0.84 | −0.16 |
| 6.10 | −0.34 | −0.21 |
| 6.20 | 0.46 | 0.02 |
| 6.30 | 1.53 | 0.57 |
| 6.40 | 3.22 | 1.39 |
| 6.50 | 3.15 | 1.70 |
| 6.60 | 2.06 | 1.27 |
| 6.70 | 1.12 | 0.38 |
| 6.80 | 0.30 | −0.38 |
| 6.90 | −0.39 | −0.76 |
| 7.00 | −0.97 | −0.97 |
| 7.10 | −1.03 | −0.99 |
| 7.20 | −0.41 | −0.76 |
| 7.30 | 0.33 | −0.23 |
| 7.40 | 1.66 | 0.68 |
| 7.50 | 2.49 | 1.41 |
| 7.60 | 2.00 | 1.50 |
| 7.70 | 1.56 | 1.10 |
| 7.80 | 0.72 | 0.26 |
| 7.90 | −0.57 | −0.57 |
| 8.00 | −0.94 | −0.63 |

### Kinetic energies and isotopes

An atom's kinetic energy K is half of its share of every mode's energy, and its mean force constant is its mass times its mean square angular frequency. K exceeds the classical 3kT/2 by an amount that, when hot, goes as the force constant over the mass, so among one element's sites the stiffest draws the heavy isotopes most. Modes too soft to count elsewhere are given their classical energy here. For a nominal isotope one unit heavier than the element's mean mass m, whether or not it has one, ln β = (K/kT − 3/2)/(m + 1), to first order in the mass. For the first site below at 300 K that is (54.177/25.852 − 1.5)/(16.00 + 1) = 35.04×10⁻³. Between two phases at equilibrium the difference of their 1000 ln β is the vibrational part of the fractionation, per thousand. In the heaviest elements the nucleus's size matters more.

| Element | Atoms | Nearest neighbour (Å) | K at 20 K (meV) | K at 300 K | K at 600 K | Force constant (N/m) | 1000 ln β at 300 K | At 600 K |
| --- | --- | --- | --- | --- | --- | --- | --- | --- |
| O | 1 | 2.032 | 42.614 | 54.177 | 85.856 | 217 | 35.04 | 9.44 |
| O | 1 | 1.796 | 38.224 | 54.457 | 86.517 | 240 | 35.68 | 10.20 |
| O | 1 | 1.862 | 40.123 | 55.116 | 86.866 | 250 | 37.18 | 10.59 |
| O | 1 | 1.891 | 39.794 | 54.811 | 86.658 | 244 | 36.48 | 10.36 |
| O | 1 | 2.063 | 42.499 | 54.394 | 86.009 | 221 | 35.53 | 9.62 |
| O | 1 | 1.915 | 44.704 | 56.539 | 87.347 | 258 | 40.42 | 11.14 |
| O | 1 | 1.951 | 45.525 | 56.756 | 87.428 | 260 | 40.91 | 11.23 |
| O | 1 | 2.061 | 43.343 | 54.818 | 86.238 | 227 | 36.50 | 9.88 |
| O | 1 | 1.855 | 42.426 | 56.185 | 87.440 | 265 | 39.61 | 11.25 |
| O | 1 | 1.869 | 40.317 | 55.135 | 86.850 | 249 | 37.22 | 10.57 |
| O | 1 | 1.785 | 38.644 | 55.055 | 86.928 | 252 | 37.04 | 10.66 |
| O | 1 | 2.097 | 44.319 | 55.021 | 86.306 | 228 | 36.96 | 9.96 |
| O | 1 | 2.107 | 43.702 | 54.613 | 86.074 | 222 | 36.03 | 9.69 |
| O | 1 | 1.789 | 38.405 | 54.744 | 86.718 | 246 | 36.33 | 10.42 |
| O | 1 | 1.860 | 41.784 | 55.699 | 87.130 | 256 | 38.50 | 10.89 |
| O | 1 | 1.871 | 40.616 | 55.249 | 86.913 | 250 | 37.48 | 10.65 |
| O | 1 | 1.956 | 45.148 | 56.454 | 87.243 | 255 | 40.22 | 11.02 |
| O | 1 | 2.059 | 42.828 | 54.562 | 86.099 | 223 | 35.92 | 9.72 |
| O | 1 | 2.058 | 43.066 | 54.730 | 86.199 | 226 | 36.30 | 9.83 |
| O | 1 | 1.920 | 44.855 | 56.578 | 87.362 | 258 | 40.50 | 11.16 |
| O | 1 | 1.859 | 40.110 | 55.226 | 86.946 | 252 | 37.43 | 10.68 |
| O | 1 | 1.883 | 40.303 | 55.277 | 86.961 | 252 | 37.54 | 10.70 |
| O | 1 | 1.789 | 38.493 | 54.946 | 86.862 | 250 | 36.79 | 10.59 |
| O | 1 | 2.029 | 43.537 | 54.751 | 86.182 | 225 | 36.35 | 9.81 |
| O | 1 | 2.013 | 45.805 | 56.337 | 87.113 | 250 | 39.96 | 10.87 |
| O | 1 | 1.853 | 43.971 | 56.759 | 87.676 | 270 | 40.92 | 11.51 |
| O | 1 | 1.921 | 38.992 | 53.645 | 85.858 | 220 | 33.83 | 9.45 |
| O | 1 | 1.917 | 38.726 | 53.541 | 85.811 | 219 | 33.59 | 9.39 |
| O | 1 | 1.921 | 43.622 | 55.807 | 86.910 | 246 | 38.75 | 10.64 |
| O | 1 | 1.969 | 42.268 | 54.674 | 86.217 | 227 | 36.17 | 9.85 |
| O | 1 | 1.920 | 43.595 | 55.800 | 86.909 | 246 | 38.73 | 10.64 |
| O | 1 | 1.963 | 42.568 | 54.889 | 86.344 | 231 | 36.66 | 10.00 |
| O | 1 | 1.924 | 38.736 | 53.491 | 85.769 | 218 | 33.48 | 9.34 |
| O | 1 | 1.915 | 38.905 | 53.635 | 85.867 | 221 | 33.81 | 9.46 |
| O | 1 | 1.852 | 44.221 | 56.915 | 87.769 | 272 | 41.27 | 11.62 |
| O | 1 | 2.015 | 46.432 | 56.705 | 87.317 | 256 | 40.79 | 11.11 |
| K | 1 | 2.680 | 11.805 | 40.108 | 78.228 | 42 | 1.28 | 0.32 |
| K | 1 | 2.650 | 11.279 | 40.003 | 78.175 | 39 | 1.18 | 0.30 |
| K | 1 | 2.597 | 13.412 | 40.460 | 78.407 | 53 | 1.62 | 0.41 |
| K | 1 | 2.597 | 13.388 | 40.458 | 78.406 | 53 | 1.62 | 0.41 |
| Rb | 1 | 2.682 | 7.660 | 39.429 | 77.885 | 45 | 0.29 | 0.07 |
| Rb | 1 | 2.688 | 8.761 | 39.547 | 77.944 | 53 | 0.34 | 0.09 |
| Rb | 1 | 2.676 | 7.749 | 39.444 | 77.892 | 46 | 0.30 | 0.08 |
| Rb | 1 | 2.674 | 9.494 | 39.659 | 78.000 | 60 | 0.39 | 0.10 |
| Ta | 1 | 1.796 | 17.009 | 42.573 | 79.591 | 601 | 0.81 | 0.22 |
| Ta | 1 | 1.860 | 17.664 | 42.513 | 79.531 | 580 | 0.79 | 0.21 |
| Ta | 1 | 1.855 | 17.726 | 42.537 | 79.545 | 584 | 0.80 | 0.21 |
| Ta | 1 | 1.785 | 16.928 | 42.617 | 79.624 | 612 | 0.82 | 0.22 |
| Ta | 1 | 1.789 | 16.882 | 42.625 | 79.628 | 613 | 0.82 | 0.22 |
| Ta | 1 | 1.883 | 16.743 | 42.168 | 79.332 | 519 | 0.72 | 0.19 |
| Ta | 1 | 1.859 | 17.429 | 42.345 | 79.431 | 549 | 0.76 | 0.20 |
| Ta | 1 | 1.789 | 17.127 | 42.612 | 79.615 | 609 | 0.82 | 0.22 |
| Ta | 1 | 1.853 | 16.863 | 42.176 | 79.343 | 523 | 0.72 | 0.19 |
| Ta | 1 | 1.862 | 17.500 | 42.356 | 79.436 | 550 | 0.76 | 0.20 |
| Ta | 1 | 1.891 | 16.765 | 42.151 | 79.321 | 516 | 0.72 | 0.19 |
| Ta | 1 | 1.852 | 16.844 | 42.163 | 79.337 | 521 | 0.72 | 0.19 |
| Au | 1 | 2.063 | 9.653 | 39.884 | 78.125 | 180 | 0.22 | 0.06 |
| Au | 1 | 2.059 | 9.665 | 39.897 | 78.132 | 182 | 0.22 | 0.06 |
| Au | 1 | 2.002 | 9.866 | 40.076 | 78.233 | 215 | 0.25 | 0.07 |
| Au | 1 | 2.001 | 9.906 | 40.080 | 78.235 | 215 | 0.25 | 0.07 |

## Limits

As a test, six supercells were drawn from the harmonic phonons' own distribution of displacements, with zero-point motion. This is the rms force that the harmonic constants miss in them, as a share of the whole, at the first of 100, 300 and 600 K where it passes 40%. The test's supercell is smaller than the phonons', and has harmonic constants of its own. A large share need not shift an element's mean frequency much.

| T (K) | All atoms of ordering F1-1 | O | K | Rb | Ta | Au |
| --- | --- | --- | --- | --- | --- | --- |
| 600 | 31% | 29% | 45% | 45% | 32% | 28% |

| T (K) | All atoms of ordering F1-8 | O | K | Rb | Ta | Au |
| --- | --- | --- | --- | --- | --- | --- |
| 600 | 32% | 30% | 48% | 46% | 33% | 25% |

The motion is harmonic, so the peaks are symmetric. These values have no error bar of their own. With the force constants interpolated between the supercell's own wave vectors, ordering F1-1 has imaginary modes down to 0.25i THz, which are left out of any sum that meets them. At q = (0, −1/6, 0) in the conventional cell's reciprocal axes, interpolation gives 0.25i THz, and a supercell that holds that wave vector gives 0.38 THz. So that mode is an artefact of the interpolation. With the force constants interpolated between the supercell's own wave vectors, ordering F1-8 has imaginary modes down to 0.26i THz, which are left out of any sum that meets them. At q = (0, 1/6, 0) in the conventional cell's reciprocal axes, interpolation gives 0.26i THz, and a supercell that holds that wave vector gives 0.38 THz. So that mode is an artefact of the interpolation. For K in ordering F1-1 45% of the rms force isn't harmonic at 600 K, so that element's motion is rough from there. For K in ordering F1-8 48% of the rms force isn't harmonic at 600 K, so that element's motion is rough from there. No separate long-range electric term is added to the phonons, so the splitting of longitudinal from transverse optical modes is missing at Γ and rough near it.
